# Raman spectra of a single crystal: CsPoF3, polymorph S39

The nominal charges in CsPoF3 are Cs +1, Po +2 and F -1.

The modes are from r²SCAN+rVV10, and the response to a field from r²SCAN, in our DFT code.

A single crystal shows a mode's Raman tensor entry by entry. With the laser polarised along i and the analyser along j, a line's area goes as the square of the entry ij, summed over a degenerate mode's partners, times (ν₀ − ν)⁴ (n + 1)/ν, as in a powder. The tensors are those calculated for the Raman spectrum, in the Cartesian axes of the relaxed cell, and are printed in its log.

The largest area is that of the mode at 127 cm⁻¹ (A) in the geometry xy, where the squared entry is 5.6439 Å⁴/amu. With that as 100, at 532 nm and 300 K, the areas are:

| cm⁻¹ | Symmetry | xx | yy | zz | yz | xz | xy |
| --- | --- | --- | --- | --- | --- | --- | --- |
| 23.8 | A | 21.5 | 10.3 | 2.3 | 0.0 | 2.5 | 0.0 |
| 24.6 | A | 4.4 | 2.2 | 0.1 | 0.1 | 0.1 | 0.5 |
| 26.5 | A | 48.9 | 15.4 | 16.7 | 0.1 | 0.5 | 2.3 |
| 27.3 | A | 2.0 | 5.7 | 1.7 | 0.0 | 0.2 | 0.1 |
| 28.5 | A | 2.4 | 0.3 | 0.1 | 1.6 | 0.0 | 0.2 |
| 34.0 | A | 3.3 | 1.1 | 1.4 | 0.9 | 0.0 | 0.2 |
| 35.5 | A | 0.2 | 0.0 | 0.1 | 0.0 | 0.0 | 0.0 |
| 38.3 | A | 0.6 | 0.2 | 4.1 | 0.0 | 0.6 | 0.2 |
| 39.0 | A | 0.1 | 0.0 | 3.4 | 0.1 | 0.4 | 0.0 |
| 39.8 | A | 0.0 | 0.0 | 0.0 | 0.0 | 0.1 | 0.0 |
| 40.1 | A | 0.5 | 0.0 | 2.3 | 0.0 | 0.9 | 0.1 |
| 42.4 | A | 0.0 | 1.7 | 6.4 | 0.3 | 0.0 | 0.2 |
| 44.9 | A | 0.1 | 4.6 | 0.1 | 0.1 | 0.0 | 0.0 |
| 45.2 | A | 0.0 | 1.0 | 0.0 | 0.1 | 0.0 | 0.0 |
| 47.7 | A | 0.1 | 0.0 | 0.0 | 0.0 | 0.0 | 0.0 |
| 48.7 | A | 0.5 | 0.1 | 0.1 | 0.1 | 0.0 | 0.0 |
| 49.6 | A | 0.3 | 0.1 | 0.1 | 0.0 | 0.0 | 0.1 |
| 50.7 | A | 0.1 | 2.3 | 0.0 | 0.2 | 0.0 | 0.1 |
| 53.1 | A | 2.9 | 1.7 | 0.1 | 0.0 | 0.0 | 0.0 |
| 54.0 | A | 0.0 | 0.0 | 0.0 | 0.1 | 0.0 | 0.0 |
| 56.4 | A | 7.0 | 0.1 | 0.3 | 0.1 | 0.0 | 0.8 |
| 58.8 | A | 6.1 | 0.2 | 0.0 | 0.0 | 0.0 | 0.5 |
| 61.7 | A | 0.4 | 0.3 | 0.1 | 0.0 | 0.0 | 0.0 |
| 63.7 | A | 0.0 | 0.5 | 0.1 | 0.1 | 0.0 | 0.0 |
| 66.0 | A | 3.5 | 7.6 | 2.8 | 0.0 | 0.2 | 0.1 |
| 67.1 | A | 0.6 | 2.2 | 0.3 | 0.0 | 0.0 | 0.1 |
| 68.2 | A | 0.4 | 3.4 | 0.1 | 0.0 | 0.0 | 0.1 |
| 69.1 | A | 15.6 | 0.4 | 0.9 | 0.0 | 0.2 | 1.8 |
| 70.8 | A | 35.7 | 7.4 | 1.6 | 0.1 | 0.6 | 1.0 |
| 71.2 | A | 28.4 | 6.1 | 1.8 | 0.2 | 0.2 | 1.2 |
| 72.8 | A | 2.5 | 1.1 | 0.0 | 0.0 | 0.1 | 0.1 |
| 75.1 | A | 0.6 | 0.0 | 0.0 | 0.0 | 0.1 | 0.0 |
| 76.7 | A | 0.8 | 0.0 | 0.1 | 0.0 | 0.1 | 0.0 |
| 78.8 | A | 0.8 | 0.5 | 0.1 | 0.0 | 0.0 | 0.0 |
| 81.1 | A | 7.2 | 2.0 | 1.0 | 0.0 | 0.0 | 0.3 |
| 85.2 | A | 0.3 | 0.5 | 0.0 | 0.0 | 0.0 | 0.0 |
| 85.8 | A | 0.5 | 0.1 | 0.0 | 0.0 | 0.0 | 0.0 |
| 89.5 | A | 0.2 | 0.2 | 0.4 | 0.0 | 0.1 | 0.0 |
| 91.1 | A | 2.4 | 1.1 | 0.4 | 0.0 | 0.0 | 0.0 |
| 92.7 | A | 0.1 | 0.2 | 0.1 | 0.0 | 0.0 | 0.0 |
| 94.1 | A | 1.1 | 1.1 | 0.1 | 0.0 | 0.0 | 0.0 |
| 95.3 | A | 0.0 | 0.2 | 0.1 | 0.0 | 0.0 | 0.0 |
| 96.9 | A | 0.1 | 0.0 | 0.0 | 0.2 | 0.0 | 0.1 |
| 105.9 | A | 0.0 | 0.4 | 0.0 | 0.1 | 0.0 | 0.1 |
| 106.8 | A | 0.6 | 0.4 | 1.1 | 0.0 | 0.2 | 0.0 |
| 109.7 | A | 1.8 | 6.2 | 0.2 | 0.2 | 0.4 | 0.1 |
| 111.6 | A | 0.2 | 3.3 | 0.1 | 0.4 | 0.1 | 0.3 |
| 114.0 | A | 0.0 | 0.1 | 0.1 | 0.1 | 0.0 | 0.1 |
| 116.3 | A | 0.0 | 0.0 | 0.0 | 0.1 | 0.2 | 0.3 |
| 118.6 | A | 0.0 | 1.2 | 0.0 | 0.1 | 0.0 | 0.3 |
| 119.2 | A | 1.1 | 0.0 | 0.1 | 0.6 | 0.0 | 0.6 |
| 127.1 | A | 42.7 | 36.8 | 0.0 | 66.1 | 5.4 | 100.0 |
| 129.8 | A | 0.4 | 0.3 | 0.1 | 0.1 | 0.0 | 0.2 |
| 130.4 | A | 0.0 | 1.6 | 0.4 | 2.5 | 0.4 | 5.3 |
| 130.5 | A | 0.0 | 0.9 | 0.1 | 0.0 | 0.1 | 0.6 |
| 131.2 | A | 0.3 | 7.0 | 0.2 | 1.0 | 0.0 | 0.1 |
| 135.0 | A | 0.3 | 0.0 | 0.8 | 1.4 | 0.2 | 1.6 |
| 137.5 | A | 0.0 | 1.8 | 0.4 | 1.1 | 0.0 | 0.3 |
| 139.1 | A | 2.9 | 0.9 | 0.0 | 9.1 | 1.0 | 4.4 |
| 144.1 | A | 0.8 | 3.4 | 0.9 | 0.3 | 0.5 | 0.0 |
| 146.0 | A | 0.0 | 1.2 | 0.3 | 0.5 | 1.7 | 0.0 |
| 149.0 | A | 0.3 | 0.6 | 0.8 | 2.0 | 2.2 | 3.3 |
| 150.5 | A | 0.0 | 0.1 | 0.7 | 3.8 | 1.7 | 5.3 |
| 150.8 | A | 33.0 | 10.0 | 13.6 | 2.2 | 3.4 | 4.3 |
| 151.8 | A | 0.0 | 0.1 | 0.3 | 3.1 | 0.2 | 2.4 |
| 160.0 | A | 0.1 | 0.4 | 0.0 | 1.0 | 0.1 | 1.3 |
| 160.7 | A | 4.4 | 1.2 | 0.6 | 2.9 | 0.1 | 0.9 |
| 163.0 | A | 2.5 | 0.2 | 0.4 | 7.0 | 0.6 | 2.0 |
| 167.6 | A | 2.4 | 5.7 | 0.0 | 1.9 | 0.2 | 0.4 |
| 184.8 | A | 1.5 | 0.0 | 1.0 | 0.8 | 0.0 | 0.0 |
| 186.5 | A | 0.1 | 0.2 | 0.0 | 1.5 | 0.1 | 0.4 |
| 189.8 | A | 0.1 | 9.0 | 0.0 | 0.5 | 0.0 | 0.2 |
| 191.9 | A | 1.3 | 0.0 | 0.0 | 8.8 | 1.2 | 4.3 |
| 206.7 | A | 1.2 | 1.7 | 0.3 | 0.0 | 0.1 | 0.4 |
| 208.6 | A | 0.1 | 0.2 | 0.0 | 1.7 | 0.1 | 0.2 |
| 214.7 | A | 0.0 | 1.4 | 0.1 | 0.1 | 0.0 | 0.0 |
| 215.1 | A | 1.6 | 2.9 | 0.1 | 0.0 | 0.0 | 0.4 |
| 219.9 | A | 1.9 | 0.8 | 0.2 | 0.5 | 0.1 | 0.3 |
| 220.3 | A | 0.0 | 0.7 | 0.0 | 0.0 | 0.0 | 0.1 |
| 224.2 | A | 2.0 | 10.2 | 0.2 | 0.2 | 0.0 | 0.0 |
| 225.3 | A | 0.0 | 1.2 | 0.0 | 2.3 | 0.2 | 0.8 |
| 233.5 | A | 0.3 | 0.3 | 0.0 | 3.0 | 0.3 | 0.4 |
| 236.4 | A | 1.1 | 0.2 | 1.4 | 0.0 | 0.1 | 0.3 |
| 248.0 | A | 0.7 | 1.5 | 0.4 | 0.3 | 0.1 | 0.1 |
| 249.6 | A | 1.2 | 0.2 | 0.7 | 0.1 | 0.0 | 0.1 |
| 250.9 | A | 1.0 | 1.4 | 0.5 | 0.0 | 0.0 | 0.0 |
| 254.1 | A | 0.1 | 0.8 | 0.9 | 0.0 | 0.0 | 1.9 |
| 263.9 | A | 0.2 | 2.8 | 0.3 | 0.1 | 0.2 | 0.0 |
| 266.6 | A | 0.5 | 0.6 | 0.3 | 5.5 | 0.5 | 1.3 |
| 268.5 | A | 0.2 | 0.8 | 0.3 | 0.2 | 0.0 | 0.4 |
| 269.7 | A | 0.0 | 0.0 | 0.1 | 1.4 | 0.1 | 0.0 |
| 281.3 | A | 0.2 | 0.0 | 0.1 | 0.2 | 0.0 | 0.0 |
| 283.2 | A | 6.3 | 1.1 | 3.5 | 0.0 | 0.1 | 0.2 |
| 295.0 | A | 0.0 | 0.0 | 0.0 | 0.0 | 0.0 | 1.0 |
| 295.4 | A | 0.8 | 1.0 | 0.0 | 0.0 | 0.0 | 0.0 |
| 314.1 | A | 0.1 | 0.1 | 0.0 | 1.7 | 0.3 | 0.0 |
| 317.8 | A | 0.5 | 0.0 | 0.3 | 0.3 | 0.7 | 0.2 |
| 330.1 | A | 0.1 | 0.0 | 0.0 | 0.5 | 0.1 | 0.2 |
| 340.3 | A | 0.2 | 0.4 | 0.0 | 0.0 | 0.0 | 0.2 |
| 347.0 | A | 0.5 | 0.2 | 0.0 | 0.4 | 0.0 | 0.3 |
| 351.2 | A | 0.1 | 0.0 | 0.0 | 0.8 | 0.2 | 0.1 |
| 353.1 | A | 1.1 | 0.8 | 1.2 | 0.1 | 0.0 | 0.4 |
| 363.3 | A | 0.0 | 2.8 | 0.7 | 0.0 | 0.0 | 0.2 |
| 368.0 | A | 0.0 | 0.8 | 0.8 | 0.2 | 0.2 | 0.8 |
| 370.8 | A | 0.0 | 0.1 | 0.0 | 0.2 | 0.1 | 0.0 |
| 371.3 | A | 0.7 | 0.0 | 0.4 | 0.0 | 0.0 | 0.0 |
| 382.9 | A | 0.0 | 1.8 | 0.1 | 0.9 | 0.3 | 0.0 |
| 384.3 | A | 0.0 | 1.5 | 0.2 | 0.0 | 1.3 | 0.5 |
| 414.0 | A | 0.0 | 1.2 | 0.3 | 0.2 | 1.3 | 0.1 |
| 416.8 | A | 0.0 | 1.7 | 0.1 | 0.0 | 0.1 | 0.4 |
| 422.5 | A | 0.1 | 5.3 | 0.2 | 0.0 | 0.4 | 0.7 |
| 424.7 | A | 0.1 | 1.9 | 0.0 | 0.0 | 0.0 | 0.1 |
| 431.6 | A | 0.1 | 9.2 | 0.2 | 0.2 | 1.7 | 0.8 |
| 472.4 | A | 12.6 | 13.4 | 10.8 | 0.0 | 0.0 | 0.0 |
| 473.4 | A | 8.0 | 10.7 | 7.2 | 0.0 | 0.0 | 0.0 |
| 495.7 | A | 5.8 | 15.6 | 3.9 | 0.0 | 0.0 | 0.3 |
| 497.0 | A | 2.1 | 7.8 | 1.9 | 0.0 | 0.0 | 0.1 |

The polar modes' values are for transverse waves, and a geometry that makes a longitudinal or an oblique wave would shift them.

The Raman tensors are static ones, which hold for a laser well below the crystal's electronic transitions. On its k-mesh, r²SCAN+rVV10 gives 0.65 eV for both the gap and the smallest direct gap. The r²SCAN run for the field gives a gap of 0.63 eV on its own mesh. The laser's 2.33 eV is above every gap calculated here, so the crystal is likely to absorb the light and scatter it resonantly.

These gaps are only a guide to where absorption starts, since semilocal functionals tend to make gaps too small, a k-mesh can miss the band edges, and excitons are left out. The modes' frequencies and symmetries don't depend on the laser, but the strengths are those of scattering far from resonance, and a spectrum measured with this laser may have different ones.

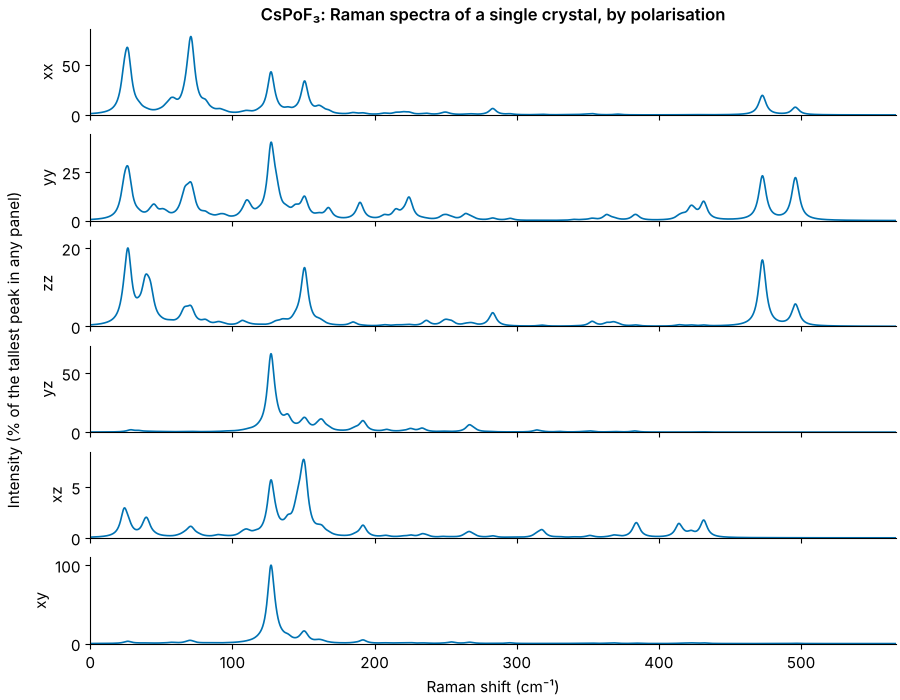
The Raman spectra of a single crystal of polymorph S39 of CsPoF3 at 532 nm and 300 K, with resonance left out. Each panel's two letters are the Cartesian axes along which the incoming and the scattered light are polarised, and each has its own scale. Lines are drawn 6 cm⁻¹ wide.
